# Optical properties: Ta5Sb4As5Se8N18, polymorph F1

The nominal charges in Ta5Sb4As5Se8N18 are Ta +5, Sb +5, As +5, Se -2 and N -3.

Values are for ordering F1-1 (P1) alone. It stands for 100% of this polymorph's weight at 300 K, which includes any orderings that have no DFT of their own.



### Set-up

The cell has 40 atoms, and these vectors in Å, which fix the axes x, y and z and all fractional coordinates: a₁ = (3.5626, 0.0000, -0.0013); a₂ = (-1.7731, 11.4864, -0.0030); a₃ = (-1.3860, -2.5616, 21.4062). The ground state is that of r²SCAN+rVV10 in VASP, at 600 eV on a 10×3×2 mesh, with 338 valence electrons.

```
       N       E                     dE             d eps       ncg     rms          rms(c)
DAV:   1    -0.717603775649E+03   -0.71760E+03   -0.16948E+01 23264   0.290E+01    0.704E+01
DAV:   2    -0.716061632669E+03    0.15421E+01   -0.51174E+00 24672   0.192E+01    0.518E+01
DAV:   3    -0.720279386764E+03   -0.42178E+01   -0.91797E+00 24536   0.445E+01    0.110E+01
DAV:   4    -0.716077146286E+03    0.42022E+01   -0.19345E+01 24288   0.192E+01    0.287E+00
DAV:   5    -0.715833173990E+03    0.24397E+00   -0.20155E+00 24072   0.682E+00    0.323E+00
DAV:   6    -0.715827683512E+03    0.54905E-02   -0.51499E-01 25392   0.290E+00    0.453E+00
DAV:   7    -0.715827400378E+03    0.28313E-03   -0.76355E-02 25784   0.112E+00    0.419E+00
DAV:   8    -0.715801656748E+03    0.25744E-01   -0.20058E-02 24376   0.880E-01    0.254E+00
DAV:   9    -0.715750883112E+03    0.50774E-01   -0.76450E-02 23864   0.214E+00    0.828E-01
DAV:  10    -0.715750086548E+03    0.79656E-03   -0.67536E-02 25600   0.109E+00    0.101E+00
DAV:  11    -0.715750104646E+03   -0.18098E-04   -0.12734E-02 25520   0.491E-01    0.759E-01
DAV:  12    -0.715749963317E+03    0.14133E-03   -0.29863E-03 23560   0.366E-01    0.948E-01
DAV:  13    -0.715749430671E+03    0.53265E-03   -0.29757E-03 23968   0.320E-01    0.319E-01
DAV:  14    -0.715749217307E+03    0.21336E-03   -0.15310E-03 24480   0.259E-01    0.284E-01
DAV:  15    -0.715749319548E+03   -0.10224E-03   -0.11730E-03 23608   0.128E-01    0.877E-02
DAV:  16    -0.715749342573E+03   -0.23026E-04   -0.20028E-04 16864   0.924E-02    0.753E-02
DAV:  17    -0.715749348892E+03   -0.63188E-05   -0.61934E-05 12912   0.680E-02
   1 F= -.71574935E+03 E0= -.71574025E+03  d E =-.181888E-01
```

Its density was then held while many empty bands were found on other meshes. ε₂ is the sum of the squared dipoles of all the vertical transitions at each energy, broadened by Gaussians of 0.2 eV, and ε₁ follows from it by the Kramers–Kronig relation. This treats electrons and holes as independent, so it has no excitons, no local fields and no transitions that need a phonon. These are the optical run's main settings.

```
ENCUT = 600
NBANDS = 417
ISMEAR = 0
SIGMA = 0.2
METAGGA = R2SCAN
LUSE_VDW = True
BPARAM = 11.95
CPARAM = 0.0093
ICHARG = 11
LOPTICS = True
OMEGAMAX = 120
NEDOS = 12001
CSHIFT = 0.01
```

### Convergence

Bands cross the Fermi level, so there is no gap, and the free electrons screen light with a plasma energy ωp, which their velocities at the Fermi level set. The run has no spin. Magnetic order or a larger cell, which it doesn't allow, could open a gap. A run is complete up to its top band's lowest level, measured from the Fermi level, and VASP rounds the number of bands up to suit its processors.

On the 6×2×2 mesh VASP gives this tensor of ωp², in eV²:

```
 plasma frequency squared (from intraband transitions)
       1.639      -0.051      -0.001
      -0.051       0.045       0.000
      -0.001       0.000       0.000
```

On the 7×2×2 mesh VASP gives this tensor of ωp², in eV²:

```
 plasma frequency squared (from intraband transitions)
       5.027      -0.103      -0.002
      -0.103       0.029       0.000
      -0.002       0.000       0.000
```

On the 7×3×2 mesh VASP gives this tensor of ωp², in eV²:

```
 plasma frequency squared (from intraband transitions)
       5.025       0.026      -0.002
       0.026       0.070      -0.000
      -0.002      -0.000       0.000
```

| Mesh | Distinct points | Bands | Complete to (eV) | ωp² along x (eV²) | Along y | Along z |
| --- | --- | --- | --- | --- | --- | --- |
| 6×2×2 | 16 | 432 | 22.68 | 1.64 | 0.04 | 0.00 |
| 7×2×2 | 16 | 432 | 22.77 | 5.03 | 0.03 | 0.00 |
| 7×3×2 | 22 | 432 | 22.67 | 5.03 | 0.07 | 0.00 |

A metal's sums are rough, so the meshes are averaged. The free electrons add −ωp² / (ω (ω + iγ)) to the tensor, with an assumed damping γ of 0.1 eV. VASP's mean ωp² is 1.315 eV², whose root is 1.15 eV. That is rough, and its filling is smeared by 0.2 eV. The calculation of the carriers, which interpolates the bands to a far denser mesh, gave principal plasma energies of under 0.01, 0.261 and 2.296 eV. Those are used from here on, along their own axes: under 0.01 eV along (0.00, 0.00, 1.00), 0.261 eV along (0.00, 1.00, 0.00) and 2.296 eV along (1.00, 0.00, 0.00).

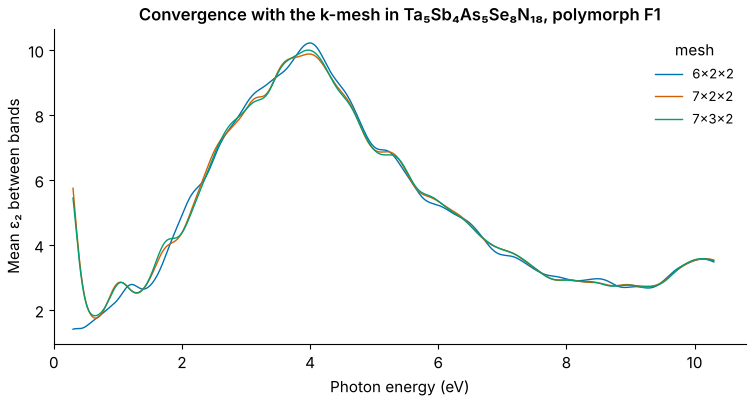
The mean ε₂ of transitions between bands on each k-mesh, as calculated, with no shift and no further smoothing.

### The spectrum

 These are rows of VASP's imaginary part, every 0.1 eV and then every 0.5, on the 7×3×2 mesh, which has only the transitions between bands.

```
  frequency dependent IMAGINARY DIELECTRIC FUNCTION (independent particle, no local field effects) density-density
     E(ev)      X         Y         Z
    0.100000   12.500757    1.025137    0.261347
    0.200000   17.647172    1.456173    0.411473
    0.300000   14.702353    1.222572    0.421454
    0.400000    9.218337    0.809527    0.370696
    0.500000    5.709843    0.637050    0.343331
    0.600000    4.448716    0.715351    0.376441
    0.700000    4.187865    0.901414    0.491962
    0.800000    4.433076    1.140737    0.688107
    0.900000    5.085410    1.441262    0.912245
    1.000000    5.531867    1.773283    1.099203
    1.100000    5.172679    2.032363    1.234009
    1.200000    4.304634    2.214309    1.329475
    1.300000    3.650357    2.520964    1.381500
    1.400000    3.450372    3.107786    1.403867
    1.500000    3.620311    3.909186    1.478006
    1.600000    4.109058    4.695844    1.724738
    1.700000    4.678646    5.098882    2.164893
    1.800000    4.987163    4.899084    2.665387
    1.900000    5.020331    4.493349    3.128528
    2.000000    5.027794    4.544311    3.551421
    2.100000    5.190206    5.156313    3.952276
    2.200000    5.511708    5.849037    4.423751
    2.300000    5.878715    6.300301    5.088084
    2.400000    6.167523    6.674915    5.932546
    2.500000    6.362699    7.210475    6.707473
    2.600000    6.617474    7.872347    7.131503
    2.700000    7.061961    8.427067    7.202858
    2.800000    7.554029    8.693320    7.156678
    2.900000    7.856828    8.743330    7.312122
    3.000000    7.956563    8.756659    7.811137
    3.100000    8.018547    8.753664    8.341303
    3.200000    8.156665    8.735197    8.497591
    3.300000    8.397185    8.883268    8.434657
    3.400000    8.686169    9.290435    8.681263
    3.500000    8.881322    9.687513    9.344720
    3.600000    8.979903    9.795674   10.017686
    3.700000    9.207812    9.680760   10.347912
    3.800000    9.683522    9.570329   10.327254
    3.900000   10.185845    9.588923   10.132461
    4.000000   10.398105    9.683262    9.898963
    4.100000   10.231876    9.694648    9.688861
    4.200000    9.778053    9.540756    9.503679
    4.300000    9.194848    9.289879    9.245341
    4.400000    8.727999    9.056137    8.877313
    4.500000    8.451070    8.907144    8.508276
    4.600000    8.130328    8.808538    8.182440
    4.700000    7.652138    8.615177    7.820725
    4.800000    7.170629    8.252032    7.389457
    4.900000    6.796529    7.829662    7.000446
    5.000000    6.519483    7.472140    6.796921
    5.100000    6.361189    7.217421    6.803837
    5.200000    6.349038    7.059360    6.913248
    5.300000    6.381192    6.946750    6.946965
    5.400000    6.282892    6.782146    6.776411
    5.500000    5.992582    6.494950    6.424272
    5.600000    5.621434    6.166306    6.032489
    5.700000    5.313711    5.984294    5.742105
    5.800000    5.097988    6.003889    5.583297
    5.900000    4.914887    6.060425    5.473438
    6.000000    4.725983    5.998385    5.339415
    6.100000    4.538851    5.849291    5.191024
    6.200000    4.379276    5.712345    5.047868
    6.300000    4.272528    5.600278    4.881599
    6.400000    4.223490    5.439224    4.663701
    6.500000    4.200903    5.169661    4.413226
    6.600000    4.159394    4.838471    4.185872
    6.700000    4.098545    4.537313    3.999709
    6.800000    4.081004    4.287917    3.814814
    6.900000    4.128949    4.069720    3.633812
    7.000000    4.164656    3.892171    3.520865
    7.100000    4.117485    3.764583    3.497114
    7.200000    3.990545    3.644830    3.505160
    7.300000    3.828655    3.489117    3.474822
    7.400000    3.657747    3.315468    3.394601
    7.500000    3.445274    3.165646    3.297460
    7.600000    3.190063    3.062187    3.185279
    7.700000    2.985977    3.015363    3.043879
    7.800000    2.908364    3.008830    2.909690
    7.900000    2.910353    3.017709    2.838204
    8.000000    2.883115    3.052476    2.823846
    8.100000    2.778741    3.121079    2.816496
    8.200000    2.651146    3.195659    2.807179
    8.300000    2.570540    3.240881    2.822060
    8.400000    2.536047    3.220867    2.853170
    8.500000    2.510684    3.120437    2.862036
    8.600000    2.487740    2.977945    2.851063
    8.700000    2.469604    2.866612    2.872165
    8.800000    2.450598    2.844848    2.928893
    8.900000    2.432544    2.900833    2.951274
    9.000000    2.405899    2.957455    2.922710
    9.100000    2.365900    2.954952    2.914918
    9.200000    2.334485    2.898336    2.962320
    9.300000    2.328947    2.841164    3.018335
    9.400000    2.360226    2.842456    3.055037
    9.500000    2.457492    2.928028    3.127824
    9.600000    2.618876    3.083686    3.291412
    9.700000    2.782404    3.259413    3.513517
    9.800000    2.891995    3.401149    3.741152
    9.900000    2.934264    3.484788    3.975043
   10.000000    2.922689    3.512337    4.199517
   10.100000    2.883781    3.504788    4.344175
   10.200000    2.833352    3.491344    4.374316
   10.300000    2.758872    3.479902    4.310761
   10.500000    2.527370    3.260617    3.907915
   11.000000    1.952110    2.024091    2.406401
   11.500000    1.596786    1.442705    1.604731
   12.000000    1.649941    1.578359    1.817783
   12.500000    2.113784    1.680047    1.726814
   13.000000    1.589372    1.539137    1.381236
   13.500000    1.023397    1.031839    1.083166
   14.000000    0.929236    0.850241    0.907503
   14.500000    0.893460    0.745935    0.819086
   15.000000    0.811606    0.685276    0.755170
   15.500000    0.760925    0.635431    0.665796
   16.000000    0.698372    0.612435    0.606938
   16.500000    0.659443    0.593812    0.591525
   17.000000    0.632787    0.581881    0.542836
   17.500000    0.605182    0.584816    0.508423
   18.000000    0.603542    0.565419    0.478351
   18.500000    0.567056    0.518383    0.459523
   19.000000    0.494230    0.465639    0.430314
   19.500000    0.446676    0.431786    0.416691
   20.000000    0.398368    0.413480    0.402663
   20.500000    0.380931    0.380354    0.379949
   21.000000    0.359375    0.359359    0.360087
   21.500000    0.346704    0.368111    0.348713
   22.000000    0.345512    0.352235    0.334690
   22.500000    0.323462    0.328251    0.310959
```

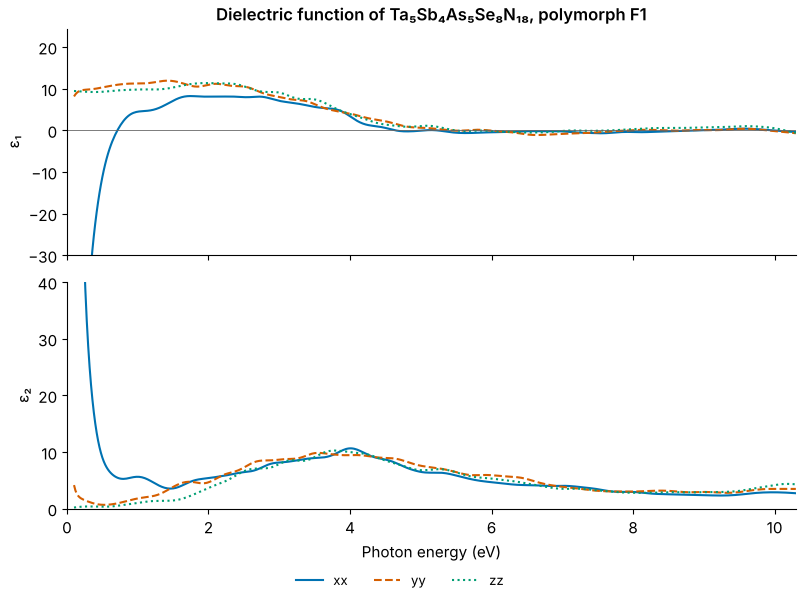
The real (top) and imaginary (bottom) diagonal parts of the dielectric tensor from independent transitions in r²SCAN+rVV10, with the free electrons' term. It is drawn from 0.1 eV, with the scales cut.

The table gives the tensor that results, in the axes above, each value as a mean over 0.02 eV. The complex index is n + ik = √ε, the absorption coefficient is α = 4πk/λ, and the reflectance face on is |(√ε − 1)/(√ε + 1)|². In the table n, k and α are those of the mean of the tensor's diagonal, and R is the mean over its three principal polarisations.

| Energy (eV) | ε₁ xx | ε₁ yy | ε₁ zz | ε₂ xx | ε₂ yy | ε₂ zz | n | k | α (1/µm) | R (%) |
| --- | --- | --- | --- | --- | --- | --- | --- | --- | --- | --- |
| 0.2 | -88.05 | 9.58 | 9.33 | 66.09 | 1.82 | 0.35 | 2.161 | 5.265 | 10.67 | 47.0 |
| 0.3 | -41.87 | 9.79 | 9.23 | 28.73 | 1.26 | 0.40 | 1.590 | 3.186 | 9.69 | 45.7 |
| 0.4 | -22.34 | 9.97 | 9.19 | 15.06 | 0.87 | 0.38 | 1.497 | 1.816 | 7.36 | 44.3 |
| 0.5 | -11.24 | 10.29 | 9.25 | 9.04 | 0.69 | 0.35 | 1.887 | 0.891 | 4.52 | 41.7 |
| 0.6 | -4.55 | 10.62 | 9.39 | 6.59 | 0.73 | 0.38 | 2.335 | 0.550 | 3.34 | 36.3 |
| 0.7 | -0.43 | 10.91 | 9.55 | 5.55 | 0.92 | 0.49 | 2.621 | 0.443 | 3.14 | 29.8 |
| 0.8 | 2.27 | 11.11 | 9.66 | 5.27 | 1.21 | 0.67 | 2.804 | 0.425 | 3.44 | 27.0 |
| 0.9 | 3.85 | 11.22 | 9.73 | 5.47 | 1.53 | 0.86 | 2.910 | 0.450 | 4.11 | 27.1 |
| 1.0 | 4.47 | 11.24 | 9.79 | 5.64 | 1.81 | 1.03 | 2.954 | 0.479 | 4.85 | 27.4 |
| 1.1 | 4.63 | 11.28 | 9.82 | 5.40 | 2.01 | 1.21 | 2.968 | 0.484 | 5.39 | 27.3 |
| 1.2 | 4.85 | 11.44 | 9.80 | 4.78 | 2.19 | 1.34 | 2.985 | 0.465 | 5.65 | 26.9 |
| 1.3 | 5.37 | 11.71 | 9.83 | 4.10 | 2.54 | 1.38 | 3.027 | 0.441 | 5.81 | 26.7 |
| 1.4 | 6.18 | 11.91 | 9.98 | 3.64 | 3.14 | 1.37 | 3.090 | 0.440 | 6.24 | 27.0 |
| 1.5 | 7.09 | 11.82 | 10.27 | 3.58 | 3.84 | 1.45 | 3.154 | 0.469 | 7.13 | 27.8 |
| 1.6 | 7.84 | 11.45 | 10.64 | 3.95 | 4.44 | 1.67 | 3.202 | 0.524 | 8.49 | 28.7 |
| 1.7 | 8.19 | 10.93 | 10.97 | 4.53 | 4.74 | 2.06 | 3.221 | 0.586 | 10.10 | 29.3 |
| 1.8 | 8.19 | 10.53 | 11.21 | 5.00 | 4.68 | 2.57 | 3.222 | 0.634 | 11.56 | 29.5 |
| 1.9 | 8.10 | 10.57 | 11.33 | 5.25 | 4.50 | 3.12 | 3.231 | 0.664 | 12.78 | 29.8 |
| 2.0 | 8.08 | 10.94 | 11.33 | 5.41 | 4.66 | 3.67 | 3.258 | 0.703 | 14.25 | 30.2 |
| 2.1 | 8.10 | 11.16 | 11.28 | 5.58 | 5.26 | 4.17 | 3.281 | 0.763 | 16.24 | 30.7 |
| 2.2 | 8.10 | 11.00 | 11.25 | 5.78 | 5.91 | 4.65 | 3.287 | 0.829 | 18.48 | 31.1 |
| 2.3 | 8.10 | 10.73 | 11.23 | 6.00 | 6.32 | 5.24 | 3.288 | 0.890 | 20.75 | 31.5 |
| 2.4 | 8.06 | 10.61 | 11.04 | 6.26 | 6.68 | 5.96 | 3.289 | 0.958 | 23.30 | 31.9 |
| 2.5 | 7.96 | 10.50 | 10.57 | 6.46 | 7.27 | 6.61 | 3.278 | 1.034 | 26.20 | 32.3 |
| 2.6 | 7.98 | 10.09 | 9.96 | 6.61 | 7.96 | 7.00 | 3.251 | 1.106 | 29.15 | 32.6 |
| 2.7 | 8.08 | 9.39 | 9.46 | 6.99 | 8.41 | 7.11 | 3.215 | 1.166 | 31.92 | 32.7 |
| 2.8 | 7.94 | 8.75 | 9.22 | 7.56 | 8.52 | 7.13 | 3.181 | 1.216 | 34.51 | 32.9 |
| 2.9 | 7.51 | 8.34 | 9.19 | 7.99 | 8.55 | 7.35 | 3.153 | 1.263 | 37.13 | 33.1 |
| 3.0 | 7.07 | 8.00 | 9.05 | 8.16 | 8.67 | 7.88 | 3.127 | 1.317 | 40.05 | 33.4 |
| 3.1 | 6.79 | 7.63 | 8.53 | 8.26 | 8.77 | 8.42 | 3.088 | 1.373 | 43.15 | 33.6 |
| 3.2 | 6.56 | 7.36 | 7.87 | 8.43 | 8.81 | 8.56 | 3.043 | 1.413 | 45.84 | 33.7 |
| 3.3 | 6.29 | 7.23 | 7.53 | 8.65 | 9.01 | 8.45 | 3.016 | 1.443 | 48.26 | 33.8 |
| 3.4 | 5.95 | 6.92 | 7.52 | 8.84 | 9.46 | 8.58 | 3.004 | 1.491 | 51.38 | 34.2 |
| 3.5 | 5.62 | 6.27 | 7.41 | 8.94 | 9.81 | 9.11 | 2.978 | 1.560 | 55.34 | 34.8 |
| 3.6 | 5.39 | 5.55 | 6.91 | 9.02 | 9.83 | 9.76 | 2.932 | 1.626 | 59.34 | 35.2 |
| 3.7 | 5.27 | 5.02 | 6.09 | 9.25 | 9.67 | 10.17 | 2.880 | 1.684 | 63.13 | 35.6 |
| 3.8 | 5.04 | 4.64 | 5.22 | 9.74 | 9.54 | 10.27 | 2.828 | 1.741 | 67.05 | 36.0 |
| 3.9 | 4.41 | 4.32 | 4.49 | 10.35 | 9.46 | 10.15 | 2.768 | 1.803 | 71.29 | 36.5 |
| 4.0 | 3.37 | 4.01 | 3.90 | 10.66 | 9.45 | 9.99 | 2.690 | 1.865 | 75.60 | 37.0 |
| 4.1 | 2.27 | 3.60 | 3.36 | 10.43 | 9.47 | 9.86 | 2.595 | 1.912 | 79.44 | 37.4 |
| 4.2 | 1.51 | 3.14 | 2.77 | 9.85 | 9.38 | 9.70 | 2.493 | 1.934 | 82.35 | 37.5 |
| 4.3 | 1.13 | 2.75 | 2.17 | 9.28 | 9.20 | 9.41 | 2.401 | 1.936 | 84.37 | 37.4 |
| 4.4 | 0.90 | 2.46 | 1.68 | 8.91 | 9.04 | 8.96 | 2.325 | 1.930 | 86.06 | 37.2 |
| 4.5 | 0.57 | 2.17 | 1.38 | 8.68 | 8.97 | 8.51 | 2.258 | 1.930 | 88.04 | 37.1 |
| 4.6 | 0.14 | 1.75 | 1.17 | 8.32 | 8.90 | 8.12 | 2.183 | 1.935 | 90.20 | 37.2 |
| 4.7 | -0.17 | 1.28 | 0.97 | 7.78 | 8.68 | 7.76 | 2.097 | 1.925 | 91.70 | 37.0 |
| 4.8 | -0.26 | 0.89 | 0.85 | 7.24 | 8.30 | 7.35 | 2.018 | 1.891 | 92.01 | 36.5 |
| 4.9 | -0.21 | 0.69 | 0.89 | 6.80 | 7.90 | 6.98 | 1.962 | 1.842 | 91.48 | 35.6 |
| 5.0 | -0.09 | 0.61 | 1.03 | 6.50 | 7.59 | 6.80 | 1.936 | 1.798 | 91.12 | 34.8 |
| 5.1 | 0.04 | 0.53 | 1.09 | 6.37 | 7.39 | 6.84 | 1.929 | 1.780 | 91.99 | 34.4 |
| 5.2 | 0.03 | 0.39 | 0.94 | 6.37 | 7.23 | 6.95 | 1.913 | 1.791 | 94.37 | 34.6 |
| 5.3 | -0.16 | 0.21 | 0.61 | 6.34 | 7.03 | 6.96 | 1.871 | 1.812 | 97.32 | 35.1 |
| 5.4 | -0.41 | 0.03 | 0.23 | 6.16 | 6.77 | 6.77 | 1.805 | 1.819 | 99.54 | 35.5 |
| 5.5 | -0.58 | -0.08 | -0.05 | 5.86 | 6.46 | 6.43 | 1.735 | 1.801 | 100.41 | 35.4 |
| 5.6 | -0.65 | -0.07 | -0.16 | 5.54 | 6.14 | 6.04 | 1.676 | 1.762 | 100.02 | 34.8 |
| 5.7 | -0.65 | 0.05 | -0.14 | 5.24 | 5.95 | 5.72 | 1.643 | 1.716 | 99.13 | 33.9 |
| 5.8 | -0.59 | 0.13 | -0.08 | 5.00 | 5.93 | 5.54 | 1.630 | 1.684 | 98.99 | 33.3 |
| 5.9 | -0.52 | 0.07 | -0.09 | 4.82 | 5.96 | 5.44 | 1.617 | 1.672 | 99.97 | 33.0 |
| 6.0 | -0.47 | -0.09 | -0.16 | 4.68 | 5.92 | 5.33 | 1.593 | 1.666 | 101.32 | 33.0 |
| 6.1 | -0.44 | -0.23 | -0.24 | 4.55 | 5.81 | 5.18 | 1.563 | 1.657 | 102.44 | 32.9 |
| 6.2 | -0.40 | -0.36 | -0.30 | 4.41 | 5.71 | 5.03 | 1.534 | 1.646 | 103.41 | 32.8 |
| 6.3 | -0.34 | -0.51 | -0.39 | 4.28 | 5.63 | 4.88 | 1.505 | 1.637 | 104.51 | 32.7 |
| 6.4 | -0.26 | -0.74 | -0.48 | 4.20 | 5.50 | 4.68 | 1.471 | 1.630 | 105.75 | 32.7 |
| 6.5 | -0.21 | -0.99 | -0.54 | 4.17 | 5.24 | 4.45 | 1.428 | 1.618 | 106.57 | 32.7 |
| 6.6 | -0.21 | -1.12 | -0.53 | 4.15 | 4.87 | 4.22 | 1.385 | 1.593 | 106.58 | 32.6 |
| 6.7 | -0.23 | -1.12 | -0.50 | 4.09 | 4.52 | 4.01 | 1.348 | 1.560 | 105.91 | 32.1 |
| 6.8 | -0.22 | -1.04 | -0.44 | 4.03 | 4.24 | 3.79 | 1.322 | 1.521 | 104.81 | 31.4 |
| 6.9 | -0.20 | -0.95 | -0.32 | 4.02 | 4.03 | 3.61 | 1.310 | 1.484 | 103.77 | 30.5 |
| 7.0 | -0.26 | -0.86 | -0.15 | 4.04 | 3.86 | 3.52 | 1.306 | 1.459 | 103.48 | 29.9 |
| 7.1 | -0.39 | -0.79 | -0.04 | 4.01 | 3.73 | 3.52 | 1.298 | 1.446 | 104.07 | 29.6 |
| 7.2 | -0.50 | -0.74 | -0.04 | 3.90 | 3.60 | 3.54 | 1.280 | 1.438 | 104.97 | 29.6 |
| 7.3 | -0.58 | -0.69 | -0.10 | 3.76 | 3.44 | 3.49 | 1.252 | 1.424 | 105.33 | 29.5 |
| 7.4 | -0.65 | -0.60 | -0.13 | 3.63 | 3.28 | 3.37 | 1.224 | 1.398 | 104.88 | 29.1 |
| 7.5 | -0.70 | -0.46 | -0.11 | 3.45 | 3.16 | 3.24 | 1.201 | 1.367 | 103.89 | 28.4 |
| 7.6 | -0.70 | -0.33 | -0.07 | 3.23 | 3.09 | 3.13 | 1.184 | 1.330 | 102.45 | 27.6 |
| 7.7 | -0.59 | -0.22 | -0.01 | 3.05 | 3.06 | 3.01 | 1.178 | 1.290 | 100.64 | 26.5 |
| 7.8 | -0.46 | -0.13 | 0.08 | 2.97 | 3.04 | 2.91 | 1.185 | 1.254 | 99.17 | 25.4 |
| 7.9 | -0.39 | -0.05 | 0.19 | 2.98 | 3.02 | 2.85 | 1.197 | 1.232 | 98.62 | 24.6 |
| 8.0 | -0.41 | 0.04 | 0.28 | 2.96 | 3.03 | 2.82 | 1.205 | 1.218 | 98.74 | 24.1 |
| 8.1 | -0.45 | 0.10 | 0.37 | 2.87 | 3.07 | 2.80 | 1.209 | 1.205 | 98.93 | 23.8 |
| 8.2 | -0.42 | 0.12 | 0.46 | 2.74 | 3.13 | 2.81 | 1.213 | 1.192 | 99.03 | 23.5 |
| 8.3 | -0.35 | 0.09 | 0.53 | 2.64 | 3.18 | 2.84 | 1.220 | 1.183 | 99.48 | 23.2 |
| 8.4 | -0.27 | 0.03 | 0.56 | 2.58 | 3.19 | 2.89 | 1.224 | 1.180 | 100.50 | 23.1 |
| 8.5 | -0.22 | -0.04 | 0.55 | 2.55 | 3.16 | 2.92 | 1.219 | 1.179 | 101.59 | 23.1 |
| 8.6 | -0.18 | -0.09 | 0.54 | 2.51 | 3.06 | 2.91 | 1.209 | 1.170 | 102.02 | 22.9 |
| 8.7 | -0.14 | -0.06 | 0.56 | 2.47 | 2.96 | 2.89 | 1.203 | 1.152 | 101.60 | 22.5 |
| 8.8 | -0.09 | 0.02 | 0.60 | 2.43 | 2.91 | 2.89 | 1.209 | 1.134 | 101.14 | 21.9 |
| 8.9 | -0.03 | 0.08 | 0.63 | 2.40 | 2.93 | 2.90 | 1.220 | 1.125 | 101.48 | 21.5 |
| 9.0 | 0.01 | 0.07 | 0.65 | 2.38 | 2.96 | 2.90 | 1.225 | 1.122 | 102.33 | 21.3 |
| 9.1 | 0.06 | 0.03 | 0.70 | 2.36 | 2.93 | 2.91 | 1.226 | 1.115 | 102.82 | 21.2 |
| 9.2 | 0.12 | 0.04 | 0.75 | 2.33 | 2.86 | 2.94 | 1.231 | 1.101 | 102.62 | 20.7 |
| 9.3 | 0.21 | 0.13 | 0.80 | 2.34 | 2.81 | 2.98 | 1.248 | 1.085 | 102.25 | 20.1 |
| 9.4 | 0.30 | 0.24 | 0.87 | 2.39 | 2.83 | 3.04 | 1.278 | 1.077 | 102.58 | 19.7 |
| 9.5 | 0.37 | 0.34 | 0.96 | 2.48 | 2.94 | 3.15 | 1.317 | 1.085 | 104.52 | 19.7 |
| 9.6 | 0.38 | 0.37 | 1.00 | 2.62 | 3.11 | 3.34 | 1.353 | 1.117 | 108.69 | 20.4 |
| 9.7 | 0.33 | 0.30 | 0.96 | 2.75 | 3.28 | 3.56 | 1.373 | 1.165 | 114.50 | 21.6 |
| 9.8 | 0.22 | 0.15 | 0.86 | 2.84 | 3.42 | 3.76 | 1.375 | 1.216 | 120.75 | 23.0 |
| 9.9 | 0.09 | -0.03 | 0.72 | 2.89 | 3.49 | 3.98 | 1.364 | 1.265 | 126.94 | 24.3 |
| 10.0 | -0.05 | -0.20 | 0.49 | 2.90 | 3.50 | 4.19 | 1.344 | 1.314 | 133.16 | 25.8 |
| 10.1 | -0.19 | -0.35 | 0.16 | 2.87 | 3.50 | 4.34 | 1.313 | 1.360 | 139.26 | 27.2 |
| 10.2 | -0.31 | -0.51 | -0.23 | 2.82 | 3.50 | 4.38 | 1.271 | 1.402 | 144.97 | 28.7 |
| 10.5 | -0.58 | -1.25 | -1.27 | 2.51 | 3.25 | 3.89 | 1.083 | 1.485 | 158.06 | 33.5 |
| 11.0 | -0.58 | -1.34 | -1.56 | 1.94 | 2.01 | 2.40 | 0.793 | 1.337 | 149.08 | 36.3 |
| 11.5 | -0.34 | -0.75 | -0.90 | 1.61 | 1.45 | 1.60 | 0.716 | 1.085 | 126.46 | 30.7 |
| 12.0 | 0.08 | -0.28 | -0.50 | 1.67 | 1.58 | 1.81 | 0.858 | 0.986 | 119.89 | 22.6 |
| 12.5 | -0.25 | -0.54 | -0.74 | 2.16 | 1.68 | 1.74 | 0.842 | 1.103 | 139.77 | 27.5 |
| 13.0 | -0.86 | -0.67 | -0.77 | 1.59 | 1.53 | 1.38 | 0.678 | 1.106 | 145.78 | 32.9 |
| 13.5 | -0.59 | -0.71 | -0.66 | 1.03 | 1.04 | 1.07 | 0.539 | 0.970 | 132.68 | 34.8 |
| 14.0 | -0.31 | -0.46 | -0.44 | 0.92 | 0.85 | 0.92 | 0.537 | 0.833 | 118.15 | 29.8 |
| 14.5 | -0.21 | -0.28 | -0.33 | 0.87 | 0.75 | 0.82 | 0.541 | 0.752 | 110.53 | 26.5 |
| 15.0 | -0.11 | -0.20 | -0.24 | 0.79 | 0.70 | 0.76 | 0.541 | 0.692 | 105.14 | 24.3 |
| 15.5 | -0.05 | -0.07 | -0.15 | 0.76 | 0.63 | 0.66 | 0.546 | 0.623 | 97.95 | 21.5 |
| 16.0 | 0.02 | 0.03 | -0.05 | 0.70 | 0.61 | 0.61 | 0.566 | 0.566 | 91.77 | 18.5 |
| 16.5 | 0.09 | 0.09 | 0.03 | 0.66 | 0.59 | 0.59 | 0.587 | 0.525 | 87.73 | 16.0 |
| 17.0 | 0.11 | 0.15 | 0.06 | 0.64 | 0.58 | 0.54 | 0.593 | 0.494 | 85.20 | 14.8 |
| 17.5 | 0.18 | 0.17 | 0.12 | 0.60 | 0.58 | 0.51 | 0.609 | 0.465 | 82.49 | 13.2 |
| 18.0 | 0.17 | 0.18 | 0.17 | 0.61 | 0.56 | 0.47 | 0.612 | 0.449 | 81.88 | 12.6 |
| 18.5 | 0.17 | 0.19 | 0.23 | 0.57 | 0.51 | 0.46 | 0.609 | 0.421 | 79.02 | 11.9 |
| 19.0 | 0.18 | 0.22 | 0.26 | 0.50 | 0.47 | 0.44 | 0.608 | 0.385 | 74.17 | 11.0 |
| 19.5 | 0.21 | 0.27 | 0.29 | 0.45 | 0.43 | 0.41 | 0.616 | 0.350 | 69.13 | 9.9 |
| 20.0 | 0.26 | 0.29 | 0.32 | 0.40 | 0.42 | 0.40 | 0.627 | 0.324 | 65.67 | 8.9 |
| 20.5 | 0.30 | 0.32 | 0.34 | 0.38 | 0.38 | 0.38 | 0.639 | 0.297 | 61.78 | 7.9 |
| 21.0 | 0.34 | 0.36 | 0.37 | 0.36 | 0.36 | 0.36 | 0.656 | 0.273 | 58.08 | 6.9 |
| 21.5 | 0.37 | 0.38 | 0.39 | 0.34 | 0.37 | 0.35 | 0.673 | 0.263 | 57.37 | 6.2 |
| 22.0 | 0.39 | 0.39 | 0.41 | 0.34 | 0.35 | 0.34 | 0.677 | 0.254 | 56.61 | 5.9 |
| 22.5 | 0.40 | 0.39 | 0.43 | 0.32 | 0.33 | 0.31 | 0.680 | 0.237 | 54.10 | 5.5 |

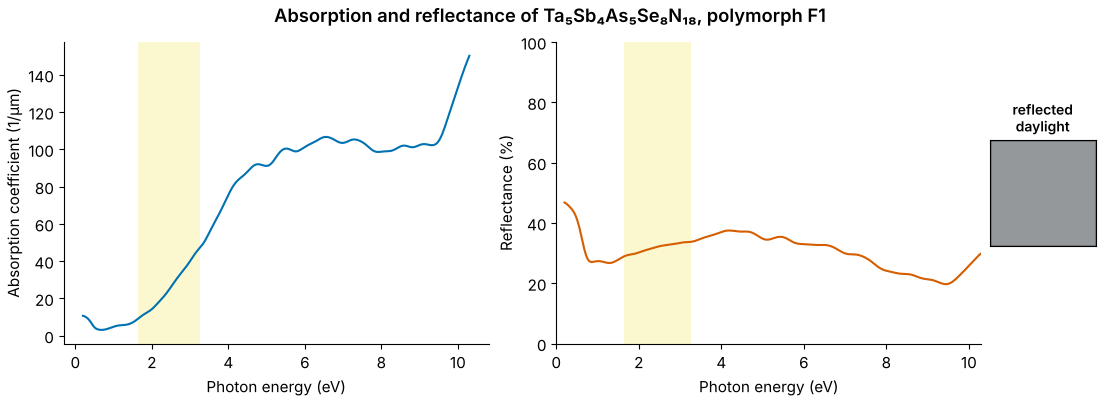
The absorption coefficient of the mean permittivity (left), and the reflectance face on as a mean over polarisations, smoothed by 0.05 eV (middle). Yellow marks the visible range. The square is the colour of reflected daylight.

Reflected daylight has the CIELAB coordinates L* 63, a* -1, b* -2, which is grey.

These are the most prominent peaks of the mean ε₂ between bands below 10 eV, after smoothing by 0.1 eV.

| Energy (eV) | ε₂ |
| --- | --- |
| 3.96 | 9.96 |

### Energy loss and films

A fast electron loses energy in proportion to −Im(1/ε), which peaks at a plasmon, where ε₁ passes through zero. A peak at which ε₁ stays far from zero comes from transitions between bands, and the main plasmon can lie above the range shown. Local fields, which are left out, move such peaks.

A free-standing film of thickness d passes the share |(1 − r²) e^(iδ) / (1 − r² e^(2iδ))|² of the light, with r = (√ε − 1)/(√ε + 1) and δ = 2π √ε d/λ. The table gives it in %, for the mean permittivity.

| Wavelength (nm) | 5 nm | 20 nm | 50 nm |
| --- | --- | --- | --- |
| 193 | 51.2 | 11.2 | 0.5 |
| 248 | 48.0 | 11.5 | 0.8 |
| 355 | 49.2 | 14.8 | 3.6 |
| 405 | 55.1 | 18.3 | 6.8 |
| 486 | 63.6 | 23.8 | 12.3 |
| 589 | 74.5 | 33.2 | 18.2 |
| 656 | 79.4 | 39.3 | 20.7 |
| 1064 | 91.1 | 64.8 | 35.7 |
| 1550 | 94.9 | 78.6 | 52.4 |
| 2500 | 95.8 | 84.7 | 67.5 |

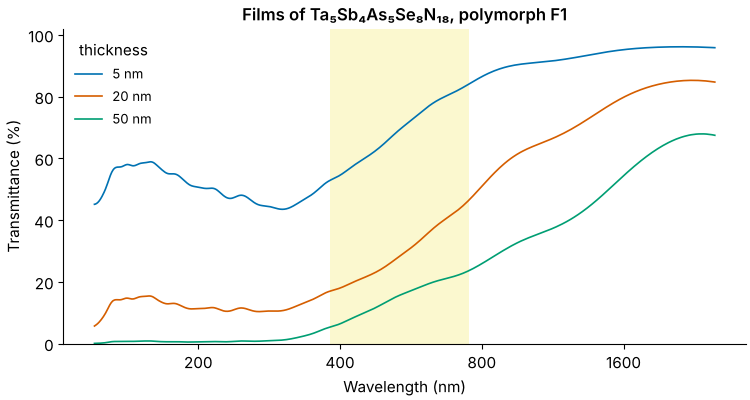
The transmittance of free-standing films of fine grains. Yellow marks the visible range.

### Error bars

Each value was found again on each mesh alone. Its error bar is their standard deviation. The meshes are close to each other, and all have the same count along a₃, so that covers only part of the sampling's error, and not the smearing, the functional or the assumed damping. Every mesh has the carriers' plasma energies, whose own error is left out.

|  | Value | 6×2×2 | 7×2×2 | 7×3×2 | ± |
| --- | --- | --- | --- | --- | --- |
| Plasma edge along x, where ε₁ first rises through zero (eV) | 0.71 | 0.67 | 0.73 | 0.73 | 0.03 |
| Reflectance at 193 nm (%) | 32.7 | 32.6 | 32.9 | 32.7 | 0.2 |
| Reflectance at 450 nm (%) | 32.8 | 32.9 | 32.7 | 32.9 | 0.1 |
| Reflectance at 589 nm (%) | 30.7 | 31.3 | 30.6 | 30.4 | 0.5 |
| Reflectance at 1550 nm (%) | 27.0 | 26.5 | 27.3 | 27.4 | 0.5 |

### Limits

n, k, α, the loss function and the films use the plain mean of ε, which is rough wherever ε₁ has unlike signs along the axes.

Further known sources of error: the limited number of empty bands.
